# Adsorption of small molecules: K3Np5Br28, polymorph S101 (part 2 of 2)

Calculated in a learned interatomic potential, except where DFT or a functional is named. The DFT runs are in VASP (r²SCAN+rVV10+U).

The nominal charges in K3Np5Br28 are K +1, Np +5 and Br -1.

## The check in DFT

```
  FREE ENERGIE OF THE ION-ELECTRON SYSTEM (eV)
  ---------------------------------------------------
  free  energy   TOTEN  =      -865.97626622 eV

  energy  without entropy=     -865.97626622  energy(sigma->0) =     -865.97626622

 dipolmoment           0.000000      0.000000     -0.655878 electrons x Angstroem

 POSITION                                       TOTAL-FORCE (eV/Angst)
 -----------------------------------------------------------------------------------
      5.26627      0.97098     23.14825        -0.059208      0.047899     -0.020999
      6.81545      1.01416     23.63324         0.069273      0.076674      0.093313
      6.39945      0.18493     22.31710         0.004353     -0.003629      0.053256
      6.09821      0.40068     23.26519        -0.001680     -0.042423     -0.011913
      2.05652      7.66579     14.43587         0.040250     -0.074327     -0.058495
      5.91968      1.07400     15.77750        -0.046232      0.028507     -0.000188
      8.68755     10.00785     24.11572         0.039393     -0.086263      0.015096
      3.25191      9.88007      8.18563         0.177728     -0.015245     -0.336462
      4.97788      0.00765      9.79385        -0.201015      0.440872     -0.104745
      6.99968      8.71893      9.62590        -0.320014     -0.205808     -0.137253
      2.53388      2.81813     10.68624         0.285934     -0.163412     -0.440826
      4.16531     11.29003     11.47991         0.333259      0.221160      0.139139
      3.22109      7.78612     11.21452         0.230694     -0.396546      0.204502
      7.44229      5.53262     12.13387        -0.270494      0.486568     -0.085143
      6.44623      2.02561     12.68546        -0.440020     -0.274221      0.024188
      7.81210     10.28529     12.84856        -0.152257      0.041072      0.373305
      3.86596      4.86908     13.58721         0.470990      0.270621      0.030484
      2.94262      1.23383     14.11810         0.294015     -0.488680      0.191839
      5.85466      7.44840     15.05154         0.018160     -0.071621      0.002805
      3.82286     10.65965     15.36183        -0.102592      0.062202     -0.026100
      7.84415      4.01629     15.57271        -0.213401      0.102632      0.395376
      7.40921     10.49941     16.85038         0.200403      0.202053      0.036862
      4.65116      4.17530     17.28640         0.206088      0.243811     -0.424696
      2.92553      7.50964     17.51435        -0.190665     -0.147354      0.047666
      2.47900      1.26793     17.76233        -0.304004     -0.345622     -0.462939
      6.43367      7.45197     19.13095         0.122230     -0.117976     -0.064352
      5.85684      1.25358     19.22586         0.459279     -0.344095     -0.016370
      4.32462     10.56501     19.43720        -0.122914      0.143858     -0.014595
      1.70964      4.46329     19.46261        -0.421579      0.336156      0.046833
      5.10023      4.39316     20.99892         0.314851      0.330509      0.380918
      7.83414     10.47267     21.19981        -0.227128     -0.185149     -0.363599
      2.80063      1.50528     21.40060        -0.241173     -0.364802      0.508919
      3.27275      7.52124     21.60551         0.177540      0.208385      0.022721
      6.75983      7.13038     23.16926         0.132391      0.170020     -0.051090
      4.87489     10.57752     23.59214         0.059819      0.031798      0.019429
      9.06946     10.05289     10.51562        -0.013109     -0.041633     -0.084424
      1.70217      3.39154     13.10737        -0.113188      0.144394     -0.052194
      5.13124      9.04553     17.13564        -0.045842     -0.014116     -0.118386
      3.76331      2.86308     19.37870         0.005974      0.051715     -0.052388
      5.59012      8.93372     21.43619        -0.156106     -0.257988      0.340504
 -----------------------------------------------------------------------------------
    total drift:                                0.002912      0.025046      0.062358
```

For NH₃ alone:

```
  FREE ENERGIE OF THE ION-ELECTRON SYSTEM (eV)
  ---------------------------------------------------
  free  energy   TOTEN  =       -20.19720939 eV

  energy  without entropy=      -20.19720939  energy(sigma->0) =      -20.19720939
```

So E = −865.9763 − (−845.0776) − (−20.1972) = −0.701 eV, against PET-MAD's −0.938. The largest force on the molecule's atoms is 0.14 eV/Å.

With CO₂:

```
       N       E                     dE             d eps       ncg     rms          rms(c)
DAV:   1    -0.875533211723E+03   -0.87553E+03   -0.27116E+01  4840   0.251E+01    0.352E+01
DAV:   2    -0.880909953337E+03   -0.53767E+01   -0.10936E+02  4832   0.487E+01    0.347E+01
DAV:   3    -0.871812966748E+03    0.90970E+01   -0.88295E+00  4440   0.212E+01    0.202E+01
DAV:   4    -0.870554582872E+03    0.12584E+01   -0.29697E+00  5464   0.520E+00    0.167E+01
DAV:   5    -0.869446383094E+03    0.11082E+01   -0.78474E+00  5320   0.611E+00    0.635E+00
DAV:   6    -0.869737615098E+03   -0.29123E+00   -0.47357E-01  4616   0.300E+00    0.603E+00
DAV:   7    -0.869871586176E+03   -0.13397E+00   -0.14273E-01  5724   0.179E+00    0.502E+00
DAV:   8    -0.869967880056E+03   -0.96294E-01   -0.23408E-01  5400   0.337E+00    0.265E+00
DAV:   9    -0.870083598717E+03   -0.11572E+00   -0.23531E-01  5520   0.162E+00    0.166E+00
DAV:  10    -0.870235399562E+03   -0.15180E+00   -0.91191E-02  6012   0.147E+00    0.134E+00
DAV:  11    -0.870399737244E+03   -0.16434E+00   -0.10413E-01  5872   0.159E+00    0.101E+00
DAV:  12    -0.870536416571E+03   -0.13668E+00   -0.90515E-02  5736   0.135E+00    0.109E+00
DAV:  13    -0.870566116232E+03   -0.29700E-01   -0.32836E-02  4328   0.689E-01    0.106E+00
DAV:  14    -0.870656134207E+03   -0.90018E-01   -0.40221E-02  5504   0.131E+00    0.792E-01
DAV:  15    -0.870757683212E+03   -0.10155E+00   -0.71714E-02  5856   0.175E+00    0.609E-01
DAV:  16    -0.870799442242E+03   -0.41759E-01   -0.52285E-02  5112   0.851E-01    0.539E-01
DAV:  17    -0.870829500487E+03   -0.30058E-01   -0.13836E-02  5832   0.624E-01    0.453E-01
DAV:  18    -0.870864124375E+03   -0.34624E-01   -0.13867E-02  5512   0.725E-01    0.387E-01
DAV:  19    -0.870889530437E+03   -0.25406E-01   -0.11893E-02  5440   0.554E-01    0.398E-01
DAV:  20    -0.870906773138E+03   -0.17243E-01   -0.57442E-03  4976   0.392E-01    0.357E-01
DAV:  21    -0.870930292889E+03   -0.23520E-01   -0.44565E-03  5968   0.507E-01    0.316E-01
DAV:  22    -0.870966123348E+03   -0.35830E-01   -0.10649E-02  5872   0.812E-01    0.300E-01
DAV:  23    -0.870995596729E+03   -0.29473E-01   -0.12179E-02  5776   0.689E-01    0.291E-01
DAV:  24    -0.871028282491E+03   -0.32686E-01   -0.89044E-03  5864   0.790E-01    0.274E-01
DAV:  25    -0.871069115972E+03   -0.40833E-01   -0.16850E-02  5864   0.108E+00    0.258E-01
DAV:  26    -0.871091424860E+03   -0.22309E-01   -0.16276E-02  5184   0.612E-01    0.244E-01
DAV:  27    -0.871095794223E+03   -0.43694E-02   -0.42923E-03  3856   0.269E-01    0.245E-01
DAV:  28    -0.871099644552E+03   -0.38503E-02   -0.77289E-04  4264   0.128E-01    0.242E-01
DAV:  29    -0.871106042714E+03   -0.63982E-02   -0.85470E-04  4936   0.213E-01    0.244E-01
DAV:  30    -0.871124097492E+03   -0.18055E-01   -0.33946E-03  5680   0.509E-01    0.240E-01
DAV:  31    -0.871136305300E+03   -0.12208E-01   -0.56566E-03  5736   0.568E-01    0.273E-01
DAV:  32    -0.871118302670E+03    0.18003E-01   -0.41388E-03  5368   0.566E-01    0.272E-01
DAV:  33    -0.871125258984E+03   -0.69563E-02   -0.43318E-04  3848   0.220E-01    0.273E-01
DAV:  34    -0.871116527841E+03    0.87311E-02   -0.67257E-04  3936   0.281E-01    0.268E-01
DAV:  35    -0.871086226555E+03    0.30301E-01   -0.11884E-02  5520   0.934E-01    0.254E-01
DAV:  36    -0.871087848777E+03   -0.16222E-02   -0.43007E-03  3768   0.168E-01    0.261E-01
DAV:  37    -0.871086947495E+03    0.90128E-03   -0.31944E-04  3664   0.838E-02    0.268E-01
DAV:  38    -0.871090554328E+03   -0.36068E-02   -0.24073E-04  3040   0.146E-01    0.263E-01
DAV:  39    -0.871108653016E+03   -0.18099E-01   -0.55140E-03  5248   0.545E-01    0.268E-01
DAV:  40    -0.871105320458E+03    0.33326E-02   -0.15501E-03  4584   0.156E-01    0.270E-01
DAV:  41    -0.871102782114E+03    0.25383E-02   -0.16582E-04  3160   0.914E-02    0.271E-01
DAV:  42    -0.871093021326E+03    0.97608E-02   -0.18806E-03  5136   0.304E-01    0.262E-01
DAV:  43    -0.871082711769E+03    0.10310E-01   -0.34218E-03  5168   0.356E-01    0.263E-01
DAV:  44    -0.871074161840E+03    0.85499E-02   -0.47018E-03  5456   0.468E-01    0.271E-01
DAV:  45    -0.871069707179E+03    0.44547E-02   -0.43971E-03  5696   0.355E-01    0.286E-01
DAV:  46    -0.871114269679E+03   -0.44562E-01   -0.30622E-02  5576   0.155E+00    0.321E-01
DAV:  47    -0.871099448985E+03    0.14821E-01   -0.12246E-02  5344   0.679E-01    0.394E-01
DAV:  48    -0.871127814590E+03   -0.28366E-01   -0.12463E-02  5744   0.104E+00    0.564E-01
DAV:  49    -0.871107894666E+03    0.19920E-01   -0.20799E-02  5288   0.976E-01    0.569E-01
DAV:  50    -0.871112366508E+03   -0.44718E-02   -0.48462E-03  4320   0.268E-01    0.548E-01
DAV:  51    -0.871119193330E+03   -0.68268E-02   -0.19628E-03  5616   0.333E-01    0.555E-01
DAV:  52    -0.871109314119E+03    0.98792E-02   -0.23270E-02  5440   0.978E-01    0.508E-01
DAV:  53    -0.871110015097E+03   -0.70098E-03   -0.65745E-03  4088   0.202E-01    0.479E-01
DAV:  54    -0.871109474833E+03    0.54026E-03   -0.42324E-04  4760   0.103E-01    0.470E-01
DAV:  55    -0.871112816333E+03   -0.33415E-02   -0.48061E-04  4456   0.189E-01    0.485E-01
DAV:  56    -0.871107508701E+03    0.53076E-02   -0.18136E-03  4832   0.270E-01    0.474E-01
DAV:  57    -0.871119767871E+03   -0.12259E-01   -0.48763E-03  5528   0.576E-01    0.478E-01
DAV:  58    -0.871125554687E+03   -0.57868E-02   -0.29833E-03  5576   0.310E-01    0.430E-01
DAV:  59    -0.871141974573E+03   -0.16420E-01   -0.84311E-03  5536   0.778E-01    0.485E-01
DAV:  60    -0.871142046515E+03   -0.71942E-04   -0.69697E-03  5624   0.333E-01    0.588E-01
DAV:  61    -0.871142186358E+03   -0.13984E-03   -0.12033E-03  3872   0.109E-01    0.584E-01
DAV:  62    -0.871134624582E+03    0.75618E-02   -0.22610E-03  4712   0.335E-01    0.587E-01
DAV:  63    -0.871145367023E+03   -0.10742E-01   -0.30940E-03  4768   0.514E-01    0.637E-01
DAV:  64    -0.871153991055E+03   -0.86240E-02   -0.44724E-03  5704   0.387E-01    0.725E-01
DAV:  65    -0.871164186233E+03   -0.10195E-01   -0.54232E-03  5456   0.415E-01    0.786E-01
DAV:  66    -0.871174314154E+03   -0.10128E-01   -0.48735E-03  5784   0.374E-01    0.866E-01
DAV:  67    -0.871175128244E+03   -0.81409E-03   -0.16642E-03  4616   0.160E-01    0.871E-01
DAV:  68    -0.871174131543E+03    0.99670E-03   -0.39695E-04  3400   0.101E-01    0.858E-01
DAV:  69    -0.871173890009E+03    0.24153E-03   -0.83733E-05  2752   0.303E-02    0.856E-01
DAV:  70    -0.871173752851E+03    0.13716E-03   -0.17668E-05  2160   0.194E-02    0.855E-01
DAV:  71    -0.871173575501E+03    0.17735E-03   -0.70321E-06  1920   0.144E-02    0.853E-01
DAV:  72    -0.871146977534E+03    0.26598E-01   -0.17846E-02  5544   0.102E+00    0.886E-01
DAV:  73    -0.871150863352E+03   -0.38858E-02   -0.30481E-03  4840   0.245E-01    0.880E-01
DAV:  74    -0.871154674723E+03   -0.38114E-02   -0.58554E-04  4240   0.142E-01    0.890E-01
DAV:  75    -0.871154787607E+03   -0.11288E-03   -0.24093E-04  3144   0.472E-02    0.893E-01
DAV:  76    -0.871154350085E+03    0.43752E-03   -0.11116E-05  1936   0.289E-02    0.891E-01
DAV:  77    -0.871125470499E+03    0.28880E-01   -0.32635E-02  5192   0.113E+00    0.853E-01
DAV:  78    -0.871118342435E+03    0.71281E-02   -0.13296E-02  5528   0.358E-01    0.966E-01
DAV:  79    -0.871119535128E+03   -0.11927E-02   -0.14691E-03  4248   0.135E-01    0.945E-01
DAV:  80    -0.871119608204E+03   -0.73077E-04   -0.12125E-04  2952   0.459E-02    0.945E-01
DAV:  81    -0.871119187594E+03    0.42061E-03   -0.47578E-05  2096   0.465E-02    0.948E-01
DAV:  82    -0.871116310376E+03    0.28772E-02   -0.21976E-03  4932   0.267E-01    0.863E-01
DAV:  83    -0.871124484574E+03   -0.81742E-02   -0.48289E-03  4988   0.474E-01    0.893E-01
DAV:  84    -0.871134699911E+03   -0.10215E-01   -0.75049E-03  5360   0.498E-01    0.889E-01
DAV:  85    -0.871133840024E+03    0.85989E-03   -0.13777E-03  4208   0.145E-01    0.886E-01
DAV:  86    -0.871132515721E+03    0.13243E-02   -0.16015E-04  3136   0.699E-02    0.889E-01
DAV:  87    -0.871162709836E+03   -0.30194E-01   -0.64998E-02  5204   0.137E+00    0.604E-01
DAV:  88    -0.871165881474E+03   -0.31716E-02   -0.84054E-03  3864   0.210E-01    0.631E-01
DAV:  89    -0.871165822793E+03    0.58681E-04   -0.48807E-04  4584   0.771E-02    0.635E-01
DAV:  90    -0.871165601517E+03    0.22128E-03   -0.21305E-05  2240   0.237E-02    0.636E-01
DAV:  91    -0.871166164913E+03   -0.56340E-03   -0.16923E-05  2104   0.331E-02    0.635E-01
DAV:  92    -0.871204802377E+03   -0.38637E-01   -0.73979E-02  5324   0.214E+00    0.999E-01
DAV:  93    -0.871210134170E+03   -0.53318E-02   -0.15981E-02  5104   0.565E-01    0.878E-01
DAV:  94    -0.871206490037E+03    0.36441E-02   -0.15650E-03  4540   0.204E-01    0.867E-01
DAV:  95    -0.871207759619E+03   -0.12696E-02   -0.49334E-04  3808   0.873E-02    0.850E-01
DAV:  96    -0.871209927347E+03   -0.21677E-02   -0.20149E-04  3276   0.756E-02    0.848E-01
DAV:  97    -0.871120704769E+03    0.89223E-01   -0.18318E-01  5268   0.342E+00    0.310E-01
DAV:  98    -0.871122426655E+03   -0.17219E-02   -0.60784E-02  4544   0.612E-01    0.174E-01
DAV:  99    -0.871129837592E+03   -0.74109E-02   -0.48126E-03  5176   0.451E-01    0.171E-01
DAV: 100    -0.871135186225E+03   -0.53486E-02   -0.21189E-03  5752   0.287E-01    0.190E-01
DAV: 101    -0.871143390436E+03   -0.82042E-02   -0.24809E-03  5648   0.410E-01    0.226E-01
DAV: 102    -0.871143825256E+03   -0.43482E-03   -0.20730E-03  5192   0.220E-01    0.242E-01
DAV: 103    -0.871143879050E+03   -0.53794E-04   -0.64079E-04  3708   0.798E-02    0.241E-01
DAV: 104    -0.871144623013E+03   -0.74396E-03   -0.43442E-05  2344   0.548E-02    0.247E-01
DAV: 105    -0.871144423592E+03    0.19942E-03   -0.44770E-05  2360   0.304E-02    0.250E-01
DAV: 106    -0.871144000361E+03    0.42323E-03   -0.16414E-04  2884   0.884E-02    0.241E-01
DAV: 107    -0.871144674440E+03   -0.67408E-03   -0.15759E-03  4720   0.199E-01    0.252E-01
DAV: 108    -0.871144800175E+03   -0.12574E-03   -0.48195E-04  3844   0.541E-02    0.252E-01
DAV: 109    -0.871144747294E+03    0.52881E-04   -0.24831E-05  2220   0.256E-02    0.252E-01
DAV: 110    -0.871144707831E+03    0.39463E-04   -0.64748E-06  1872   0.175E-02    0.253E-01
DAV: 111    -0.871144934400E+03   -0.22657E-03   -0.25480E-05  1884   0.307E-02    0.253E-01
DAV: 112    -0.871143160479E+03    0.17739E-02   -0.15568E-04  2892   0.125E-01    0.251E-01
DAV: 113    -0.871143654544E+03   -0.49406E-03   -0.11832E-04  3008   0.513E-02    0.252E-01
DAV: 114    -0.871145683087E+03   -0.20285E-02   -0.81829E-04  3704   0.153E-01    0.260E-01
DAV: 115    -0.871148050733E+03   -0.23676E-02   -0.99467E-04  5100   0.178E-01    0.262E-01
DAV: 116    -0.871150263412E+03   -0.22127E-02   -0.58708E-04  4792   0.140E-01    0.269E-01
DAV: 117    -0.871154415227E+03   -0.41518E-02   -0.10886E-03  4964   0.240E-01    0.304E-01
DAV: 118    -0.871154124745E+03    0.29048E-03   -0.53881E-04  3548   0.719E-02    0.308E-01
DAV: 119    -0.871154056785E+03    0.67960E-04   -0.45577E-05  2236   0.314E-02    0.312E-01
DAV: 120    -0.871155387906E+03   -0.13311E-02   -0.75873E-05  2544   0.775E-02    0.324E-01
DAV: 121    -0.871157517426E+03   -0.21295E-02   -0.59510E-04  5088   0.125E-01    0.360E-01
DAV: 122    -0.871153640535E+03    0.38769E-02   -0.91985E-04  4456   0.222E-01    0.324E-01
DAV: 123    -0.871153754210E+03   -0.11367E-03   -0.24419E-04  3352   0.384E-02    0.317E-01
DAV: 124    -0.871153633419E+03    0.12079E-03   -0.12272E-05  1964   0.207E-02    0.317E-01
DAV: 125    -0.871153737192E+03   -0.10377E-03   -0.41800E-06  1888   0.167E-02    0.316E-01
DAV: 126    -0.871154759285E+03   -0.10221E-02   -0.31968E-05  1968   0.636E-02    0.319E-01
DAV: 127    -0.871155562915E+03   -0.80363E-03   -0.10386E-03  4872   0.178E-01    0.325E-01
DAV: 128    -0.871160612408E+03   -0.50495E-02   -0.11746E-03  5344   0.287E-01    0.360E-01
DAV: 129    -0.871162478326E+03   -0.18659E-02   -0.75598E-04  5280   0.117E-01    0.382E-01
DAV: 130    -0.871162901844E+03   -0.42352E-03   -0.10600E-04  2872   0.395E-02    0.387E-01
DAV: 131    -0.871163257948E+03   -0.35610E-03   -0.15096E-05  2080   0.285E-02    0.390E-01
DAV: 132    -0.871140370601E+03    0.22887E-01   -0.16493E-02  5412   0.128E+00    0.250E-01
DAV: 133    -0.871145191912E+03   -0.48213E-02   -0.41331E-03  4992   0.323E-01    0.242E-01
DAV: 134    -0.871145236325E+03   -0.44413E-04   -0.46706E-04  3768   0.771E-02    0.240E-01
DAV: 135    -0.871145644546E+03   -0.40822E-03   -0.51098E-05  2312   0.397E-02    0.239E-01
DAV: 136    -0.871148511879E+03   -0.28673E-02   -0.35279E-04  3768   0.170E-01    0.238E-01
DAV: 137    -0.871148866035E+03   -0.35416E-03   -0.53731E-03  5208   0.364E-01    0.234E-01
DAV: 138    -0.871154090083E+03   -0.52240E-02   -0.23418E-03  5652   0.318E-01    0.246E-01
DAV: 139    -0.871160343331E+03   -0.62532E-02   -0.23054E-03  5564   0.370E-01    0.267E-01
DAV: 140    -0.871163547827E+03   -0.32045E-02   -0.24406E-03  5336   0.259E-01    0.268E-01
DAV: 141    -0.871162307382E+03    0.12404E-02   -0.64441E-04  3892   0.137E-01    0.266E-01
DAV: 142    -0.871164023258E+03   -0.17159E-02   -0.16775E-03  4208   0.289E-01    0.271E-01
DAV: 143    -0.871163854304E+03    0.16895E-03   -0.36242E-04  3800   0.643E-02    0.266E-01
DAV: 144    -0.871163653084E+03    0.20122E-03   -0.36932E-05  2388   0.311E-02    0.266E-01
DAV: 145    -0.871164274098E+03   -0.62101E-03   -0.37388E-05  2100   0.514E-02    0.265E-01
DAV: 146    -0.871163302610E+03    0.97149E-03   -0.68036E-05  2144   0.715E-02    0.268E-01
DAV: 147    -0.871163379300E+03   -0.76690E-04   -0.56211E-04  3640   0.109E-01    0.272E-01
DAV: 148    -0.871161643615E+03    0.17357E-02   -0.42627E-04  3528   0.127E-01    0.254E-01
DAV: 149    -0.871161618884E+03    0.24731E-04   -0.14159E-04  3208   0.396E-02
   1 F= -.87116162E+03 E0= -.87115813E+03  d E =-.697531E-02  mag=     3.9979

  FREE ENERGIE OF THE ION-ELECTRON SYSTEM (eV)
  ---------------------------------------------------
  free  energy   TOTEN  =      -871.16161888 eV

  energy  without entropy=     -871.15464357  energy(sigma->0) =     -871.15813123

 dipolmoment           0.000000      0.000000     -0.507206 electrons x Angstroem

 POSITION                                       TOTAL-FORCE (eV/Angst)
 -----------------------------------------------------------------------------------
      3.00789      5.85382     24.40728        -0.076244      0.380514      0.059635
      2.87035      6.87936     24.94542         0.015934      0.100657      0.143440
      3.13756      4.83345     23.89071         0.057421     -0.455136     -0.140906
      2.05652      7.66579     14.43587         0.047709     -0.068065     -0.032311
      5.91968      1.07400     15.77750        -0.036306      0.051127      0.117108
      8.91741      9.38589     23.99181         0.038189     -0.048441      0.034878
      3.25191      9.88007      8.18563         0.180742     -0.016296     -0.342684
      4.97788      0.00765      9.79385        -0.198562      0.438101     -0.113839
      6.99968      8.71893      9.62590        -0.314788     -0.203244     -0.138494
      2.53388      2.81813     10.68624         0.316242     -0.170583     -0.488519
      4.16531     11.29003     11.47991         0.325039      0.215369      0.132948
      3.22109      7.78612     11.21452         0.224838     -0.383659      0.196577
      7.44229      5.53262     12.13387        -0.282381      0.490092     -0.100860
      6.44623      2.02561     12.68546        -0.419062     -0.263577      0.000938
      7.81210     10.28529     12.84856        -0.139330      0.038672      0.345205
      3.86596      4.86908     13.58721         0.426288      0.251523      0.007176
      2.94262      1.23383     14.11810         0.272495     -0.465772      0.160199
      5.85466      7.44840     15.05154         0.058276     -0.081097     -0.002802
      3.82286     10.65965     15.36183        -0.092620      0.033975     -0.055805
      7.84415      4.01629     15.57271        -0.183944      0.087105      0.330709
      7.40921     10.49941     16.85038         0.186797      0.188994      0.028944
      4.65116      4.17530     17.28640         0.246228      0.356160     -0.490802
      2.92553      7.50964     17.51435        -0.145403     -0.110452      0.040791
      2.47900      1.26793     17.76233        -0.753980     -0.797059     -0.936446
      6.43367      7.45197     19.13095         0.060271     -0.038106      0.076463
      5.85684      1.25358     19.22586         0.652589     -0.513258     -0.072094
      4.32462     10.56501     19.43720        -0.025440     -0.010301      0.153097
      1.70964      4.46329     19.46261        -0.738726      0.594972      0.073416
      5.10023      4.39316     20.99892         0.751653      0.731938      0.751152
      7.83414     10.47267     21.19981        -0.018352     -0.027697     -0.028013
      2.80063      1.50528     21.40060        -0.192927     -0.315885      0.430447
      3.27275      7.52124     21.60551        -0.096015     -0.058065     -0.132854
      6.75983      7.13038     23.16926        -0.027906      0.077850     -0.083906
      4.87489     10.57752     23.59214         0.017798     -0.113255     -0.160161
      9.06946     10.05289     10.51562        -0.015315     -0.043071     -0.069670
      1.70217      3.39154     13.10737        -0.114077      0.146844      0.089947
      5.13124      9.04553     17.13564        -0.113673      0.008730     -0.056896
      3.76331      2.86308     19.37870         0.014069     -0.111043      0.105200
      5.59012      8.93372     21.43619         0.092471      0.101437      0.168792
 -----------------------------------------------------------------------------------
    total drift:                               -0.029275      0.029291      0.037270
```

For CO₂ alone:

```
  FREE ENERGIE OF THE ION-ELECTRON SYSTEM (eV)
  ---------------------------------------------------
  free  energy   TOTEN  =       -25.19075556 eV

  energy  without entropy=      -25.19075556  energy(sigma->0) =      -25.19075556
```

So E = −871.1581 − (−845.0776) − (−25.1908) = −0.890 eV, against PET-MAD's −0.563. The largest force on the molecule's atoms is 0.48 eV/Å.

## Result

| Molecule | PET-MAD (eV) | DFT at that geometry, where checked (eV) | Closest contacts (Å) |
| --- | --- | --- | --- |
| NH₃ | −0.94 | −0.70 | H–Br 2.77, N–K 2.84 |
| H₂O | −0.92 |  | O–K 2.68, H–Br 2.75 |
| CO₂ | −0.56 | −0.89 | O–K 2.84, C–Br 3.27 |
| CO | −0.42 |  | C–K 3.14, O–Br 3.63 |
| H₂O, split | 2.18 |  | H–Br 1.54, O–Br 2.24 |

DFT differs from PET-MAD by +0.24 and −0.33 eV. The largest in size, 0.33 eV, is taken as PET-MAD's error bar for the molecules that were checked.

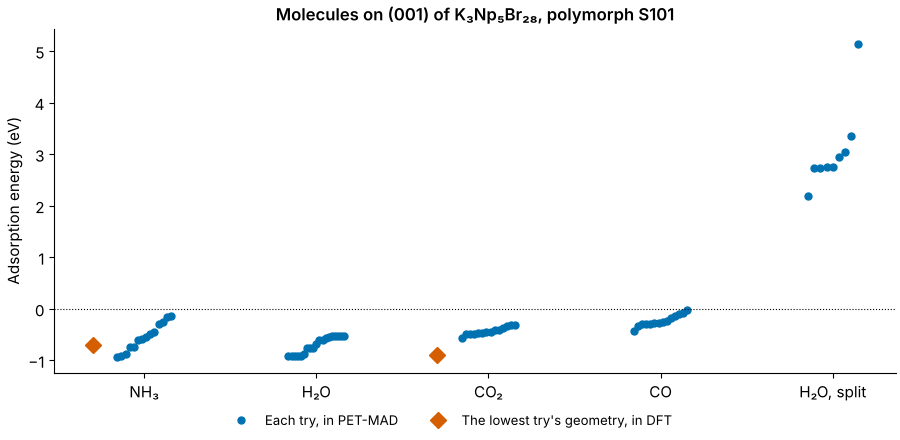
The adsorption energy at the end of each try that counts. Below zero the molecule is bound.

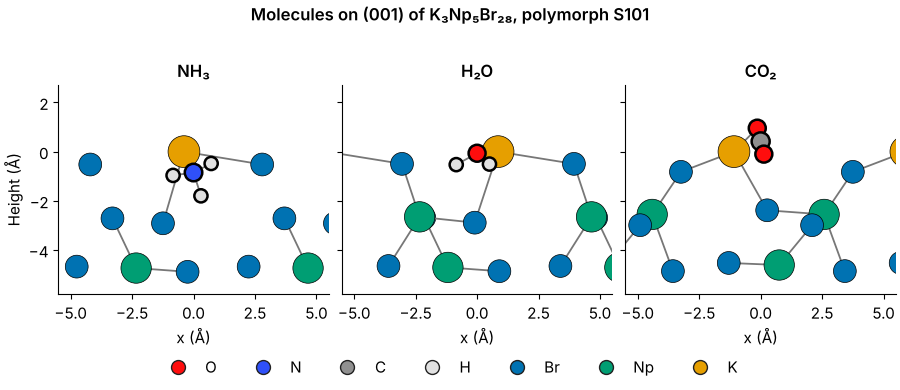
The geometries of the most strongly bound molecules in PET-MAD, seen along y, with a slice of the slab 7.2 Å deep. The molecule's atoms have heavy outlines and are drawn in front, and heights are from the face's outermost atom, which can lie outside the slice.

## Limits

These are static energies at 0 K for one molecule in each cell, with no zero-point energy or entropy. No barrier to splitting was calculated, and a search from random starts can miss the lowest site. Molecules with a spin, such as O₂, were left out, as PET-MAD has none. CO₂ was only started straight, and its lowest try stayed nearly so. Bent and bonded to the face, it might bind far more strongly. Under H₂O, split, an atom of the face moves 1.2 Å. Spin–orbit coupling is left out, though it is strong in Np.
